# The melt: density, structure, diffusion and viscosity: Mn3Sn2SO9, polymorph S1

The nominal charges in Mn3Sn2SO9 are Mn +4, Sn +4, S -2 and O -2.

Classical molecular dynamics of the melt in a learned interatomic potential, with diffusion from mean squared displacements and viscosity from the Green–Kubo relation. A melt has no memory of a polymorph, so this holds for the composition. The box holds 360 atoms for 82 ps, so the melt cannot part into two liquids or lose a gas as a real one might, and diffusion in so small a box is somewhat too slow. The nuclei are classical, and the potential has no explicit electrons.

A box of 360 atoms was melted at 2480 K and drawn out into a cube. Copies were run at 1.05, 1.2 and 1.35 times 1820 K, a working value that was set from the runs on polymorph S1 and is not a melting point. Each settled for 12 ps and was measured for 20 ps at zero pressure, and then ran for 50 ps at its mean volume with a weak thermostat. The time step was 2 fs.

A run is left out if it swelled to over 2.5 times the volume of the crystal at rest, as when something boils off, or if its volume drifted steadily by over 6% from the first three tenths of the measured stretch to the last three. So is any run hotter than one that swelled.

| T (K) | Volume over the crystal's | Drift (%) | Kept |
| --- | --- | --- | --- |
| 1910 | 1.21 ± 0.01 | 0.5 | yes |
| 2180 | 1.27 ± 0.01 | 2.2 | yes |
| 2460 | 1.33 ± 0.02 | -0.6 | yes |

## Density and heat capacity

The enthalpy is measured from the crystal at rest, whose volume is 12.32 Å³ per atom. Errors are from five blocks, and are doubled, since a melt's blocks are correlated. The density is 1.66054 × 38.552/V, where 38.552 is the mean atomic mass.

| T set (K) | T found (K) | Enthalpy (meV/atom) | V (Å³/atom) | Density (g/cm³) |
| --- | --- | --- | --- | --- |
| 1910 | 1897 | 698.1 ± 6.3 | 14.88 ± 0.09 | 4.302 ± 0.027 |
| 2180 | 2163 | 814.4 ± 11.5 | 15.63 ± 0.18 | 4.095 ± 0.048 |
| 2460 | 2436 | 924.1 ± 7.4 | 16.40 ± 0.21 | 3.905 ± 0.049 |

A melt that is still settling, or boiling, shows a drift. These are successive tenths of each measured stretch, as the enthalpy and V.

| Tenth | 1910 K | 2180 K | 2460 K |
| --- | --- | --- | --- |
| 1 | 701.9, 14.82 | 805.4, 15.14 | 931.8, 16.47 |
| 2 | 696.9, 14.86 | 799.3, 15.42 | 929.7, 16.78 |
| 3 | 694.5, 14.73 | 824.7, 15.71 | 916.8, 16.13 |
| 4 | 702.7, 14.97 | 810.0, 15.52 | 923.3, 16.45 |
| 5 | 685.0, 14.92 | 818.8, 15.59 | 927.7, 16.30 |
| 6 | 688.6, 14.82 | 835.2, 15.97 | 914.3, 16.37 |
| 7 | 697.5, 15.04 | 829.1, 15.69 | 911.7, 16.34 |
| 8 | 701.1, 15.08 | 822.2, 15.84 | 916.8, 15.85 |
| 9 | 706.1, 14.84 | 791.9, 15.78 | 933.2, 16.73 |
| 10 | 706.4, 14.72 | 807.4, 15.68 | 935.4, 16.52 |

A straight line's slope is Σ (T − T̄) y / Σ (T − T̄)², with the temperatures found, and its error is from the points' errors or their scatter, whichever is larger. With y = ln V the expansion is 26.14/145269 = 180 ± 26 × 10⁻⁶/K, and with y the enthalpy the heat capacity is 60896/145269 = 0.4192 meV/K per atom, or 4.86 ± 0.21 k.

## Structure

g(r) is the density of one element's atoms at a distance r from another's, over their mean density. It was gathered in steps of 0.05 Å, and is printed in steps of 0.1 Å from the first that isn't empty.

At 1910 K:

| r (Å) | O–O | O–S | O–Mn | O–Sn | S–S | S–Mn | S–Sn | Mn–Mn | Mn–Sn | Sn–Sn |
| --- | --- | --- | --- | --- | --- | --- | --- | --- | --- | --- |
| 1.25 | 0 | 0.01 | 0 | 0 | 0 | 0 | 0 | 0 | 0 | 0 |
| 1.35 | 0 | 0.83 | 0 | 0 | 0 | 0 | 0 | 0 | 0 | 0 |
| 1.45 | 0 | 8.59 | 0 | 0 | 0 | 0 | 0 | 0 | 0 | 0 |
| 1.55 | 0 | 10.50 | 0 | 0 | 0 | 0 | 0 | 0 | 0 | 0 |
| 1.65 | 0 | 4.22 | 0.10 | 0 | 0 | 0 | 0 | 0 | 0 | 0 |
| 1.75 | 0 | 1.11 | 0.60 | 0.22 | 0 | 0 | 0 | 0 | 0 | 0 |
| 1.85 | 0 | 0.24 | 1.93 | 2.36 | 0 | 0 | 0 | 0 | 0 | 0 |
| 1.95 | 0 | 0.06 | 3.35 | 5.65 | 0 | 0 | 0 | 0 | 0 | 0 |
| 2.05 | 0.01 | 0.02 | 3.72 | 5.65 | 0 | 0 | 0 | 0 | 0 | 0 |
| 2.15 | 0.09 | 0.02 | 3.10 | 3.72 | 0 | 0.01 | 0 | 0 | 0 | 0 |
| 2.25 | 0.37 | 0.01 | 2.26 | 2.05 | 0 | 0.05 | 0 | 0.01 | 0 | 0 |
| 2.35 | 0.82 | 0.02 | 1.59 | 1.13 | 0 | 0.08 | 0 | 0.01 | 0 | 0 |
| 2.45 | 1.13 | 0.05 | 1.15 | 0.68 | 0 | 0.19 | 0.02 | 0.05 | 0.01 | 0 |
| 2.55 | 1.30 | 0.07 | 0.85 | 0.46 | 0.04 | 0.36 | 0.03 | 0.15 | 0.02 | 0 |
| 2.65 | 1.38 | 0.14 | 0.69 | 0.34 | 0.03 | 0.69 | 0.06 | 0.32 | 0.10 | 0.02 |
| 2.75 | 1.53 | 0.20 | 0.61 | 0.34 | 0.03 | 1.06 | 0.11 | 0.59 | 0.29 | 0.04 |
| 2.85 | 1.65 | 0.28 | 0.54 | 0.30 | 0.16 | 1.48 | 0.24 | 0.79 | 0.62 | 0.22 |
| 2.95 | 1.62 | 0.40 | 0.52 | 0.32 | 0.22 | 1.83 | 0.31 | 1.19 | 1.13 | 0.57 |
| 3.05 | 1.61 | 0.45 | 0.53 | 0.35 | 0.28 | 2.11 | 0.56 | 1.41 | 1.62 | 1.25 |
| 3.15 | 1.51 | 0.59 | 0.53 | 0.36 | 0.37 | 2.31 | 0.64 | 1.65 | 2.02 | 1.87 |
| 3.25 | 1.38 | 0.66 | 0.56 | 0.42 | 0.49 | 2.38 | 0.92 | 1.78 | 2.33 | 2.29 |
| 3.35 | 1.25 | 0.76 | 0.63 | 0.48 | 0.69 | 2.35 | 1.01 | 1.78 | 2.38 | 2.47 |
| 3.45 | 1.14 | 0.86 | 0.69 | 0.55 | 0.72 | 2.04 | 1.08 | 1.71 | 2.39 | 2.52 |
| 3.55 | 1.05 | 1.02 | 0.73 | 0.62 | 0.90 | 1.75 | 0.95 | 1.61 | 2.28 | 2.51 |
| 3.65 | 0.98 | 1.06 | 0.80 | 0.72 | 1.24 | 1.48 | 0.90 | 1.55 | 2.20 | 2.45 |
| 3.75 | 0.94 | 1.18 | 0.87 | 0.82 | 1.09 | 1.12 | 0.86 | 1.39 | 1.91 | 2.08 |
| 3.85 | 0.89 | 1.23 | 0.94 | 0.93 | 1.52 | 0.94 | 0.82 | 1.28 | 1.67 | 1.71 |
| 3.95 | 0.88 | 1.27 | 0.99 | 1.04 | 1.62 | 0.85 | 0.70 | 1.11 | 1.28 | 1.45 |
| 4.05 | 0.84 | 1.31 | 1.08 | 1.06 | 1.36 | 0.78 | 0.70 | 0.98 | 1.05 | 1.14 |
| 4.15 | 0.79 | 1.32 | 1.13 | 1.18 | 1.67 | 0.72 | 0.81 | 0.84 | 0.87 | 0.84 |
| 4.25 | 0.78 | 1.31 | 1.17 | 1.23 | 1.60 | 0.74 | 0.87 | 0.77 | 0.76 | 0.64 |
| 4.35 | 0.78 | 1.26 | 1.24 | 1.31 | 1.54 | 0.75 | 0.83 | 0.75 | 0.66 | 0.55 |
| 4.45 | 0.79 | 1.18 | 1.24 | 1.37 | 1.57 | 0.70 | 0.86 | 0.71 | 0.59 | 0.47 |
| 4.55 | 0.80 | 1.13 | 1.29 | 1.41 | 1.78 | 0.73 | 0.86 | 0.65 | 0.59 | 0.53 |
| 4.65 | 0.83 | 1.10 | 1.27 | 1.39 | 1.59 | 0.72 | 0.92 | 0.67 | 0.60 | 0.44 |
| 4.75 | 0.86 | 1.07 | 1.24 | 1.34 | 1.61 | 0.76 | 0.91 | 0.66 | 0.59 | 0.55 |
| 4.85 | 0.93 | 0.98 | 1.20 | 1.27 | 1.59 | 0.77 | 0.98 | 0.68 | 0.63 | 0.58 |
| 4.95 | 0.98 | 0.97 | 1.17 | 1.22 | 1.34 | 0.82 | 1.03 | 0.70 | 0.60 | 0.61 |
| 5.05 | 1.00 | 0.95 | 1.12 | 1.16 | 1.35 | 0.84 | 1.00 | 0.73 | 0.67 | 0.68 |
| 5.15 | 1.07 | 0.94 | 1.05 | 1.09 | 1.41 | 0.84 | 1.07 | 0.77 | 0.72 | 0.69 |
| 5.25 | 1.09 | 0.93 | 1.00 | 1.02 | 1.27 | 0.95 | 1.10 | 0.81 | 0.78 | 0.75 |
| 5.35 | 1.11 | 0.92 | 0.96 | 0.97 | 1.28 | 0.96 | 1.13 | 0.92 | 0.84 | 0.89 |
| 5.45 | 1.13 | 0.93 | 0.91 | 0.92 | 1.25 | 0.97 | 1.15 | 0.97 | 0.91 | 0.94 |
| 5.55 | 1.12 | 0.92 | 0.89 | 0.89 | 1.11 | 0.99 | 1.08 | 1.02 | 0.98 | 1.01 |
| 5.65 | 1.13 | 0.93 | 0.89 | 0.89 | 1.11 | 1.02 | 1.19 | 1.07 | 1.02 | 1.11 |
| 5.75 | 1.12 | 0.93 | 0.86 | 0.83 | 1.08 | 1.02 | 1.15 | 1.11 | 1.11 | 1.17 |
| 5.85 | 1.09 | 0.93 | 0.83 | 0.82 | 0.83 | 1.05 | 1.15 | 1.16 | 1.16 | 1.18 |
| 5.95 | 1.09 | 0.95 | 0.84 | 0.82 | 0.89 | 1.08 | 1.10 | 1.18 | 1.18 | 1.23 |

At 2180 K:

| r (Å) | O–O | O–S | O–Mn | O–Sn | S–S | S–Mn | S–Sn | Mn–Mn | Mn–Sn | Sn–Sn |
| --- | --- | --- | --- | --- | --- | --- | --- | --- | --- | --- |
| 1.25 | 0 | 0.01 | 0 | 0 | 0 | 0 | 0 | 0 | 0 | 0 |
| 1.35 | 0 | 1.75 | 0 | 0 | 0 | 0 | 0 | 0 | 0 | 0 |
| 1.45 | 0 | 9.81 | 0 | 0 | 0 | 0 | 0 | 0 | 0 | 0 |
| 1.55 | 0 | 9.61 | 0.01 | 0 | 0 | 0 | 0 | 0 | 0 | 0 |
| 1.65 | 0 | 3.85 | 0.19 | 0.01 | 0 | 0 | 0 | 0 | 0 | 0 |
| 1.75 | 0 | 1.10 | 0.95 | 0.29 | 0 | 0 | 0 | 0 | 0 | 0 |
| 1.85 | 0 | 0.29 | 2.44 | 2.38 | 0 | 0 | 0 | 0 | 0 | 0 |
| 1.95 | 0 | 0.09 | 3.52 | 5.38 | 0 | 0 | 0 | 0 | 0 | 0 |
| 2.05 | 0.01 | 0.04 | 3.66 | 5.39 | 0 | 0 | 0 | 0 | 0 | 0 |
| 2.15 | 0.10 | 0.02 | 2.98 | 3.61 | 0.03 | 0.01 | 0 | 0.01 | 0 | 0 |
| 2.25 | 0.40 | 0.02 | 2.25 | 2.08 | 0 | 0.02 | 0 | 0 | 0 | 0 |
| 2.35 | 0.84 | 0.04 | 1.56 | 1.21 | 0 | 0.09 | 0.02 | 0.04 | 0 | 0 |
| 2.45 | 1.19 | 0.05 | 1.14 | 0.77 | 0.02 | 0.18 | 0.03 | 0.09 | 0.01 | 0.01 |
| 2.55 | 1.34 | 0.13 | 0.87 | 0.57 | 0 | 0.30 | 0.05 | 0.23 | 0.05 | 0 |
| 2.65 | 1.43 | 0.15 | 0.71 | 0.47 | 0 | 0.54 | 0.06 | 0.46 | 0.13 | 0.03 |
| 2.75 | 1.55 | 0.23 | 0.62 | 0.39 | 0.08 | 0.99 | 0.09 | 0.78 | 0.39 | 0.06 |
| 2.85 | 1.61 | 0.26 | 0.55 | 0.39 | 0.11 | 1.28 | 0.27 | 1.06 | 0.74 | 0.28 |
| 2.95 | 1.60 | 0.37 | 0.54 | 0.41 | 0.23 | 1.61 | 0.30 | 1.40 | 1.17 | 0.70 |
| 3.05 | 1.58 | 0.42 | 0.56 | 0.40 | 0.35 | 1.81 | 0.45 | 1.68 | 1.64 | 1.20 |
| 3.15 | 1.48 | 0.54 | 0.58 | 0.43 | 0.53 | 1.97 | 0.61 | 1.80 | 2.09 | 1.75 |
| 3.25 | 1.40 | 0.57 | 0.60 | 0.48 | 0.66 | 2.05 | 0.72 | 1.84 | 2.39 | 2.28 |
| 3.35 | 1.25 | 0.68 | 0.65 | 0.52 | 0.82 | 1.91 | 0.78 | 1.94 | 2.49 | 2.37 |
| 3.45 | 1.15 | 0.75 | 0.69 | 0.59 | 1.07 | 1.71 | 0.82 | 1.82 | 2.39 | 2.55 |
| 3.55 | 1.07 | 0.85 | 0.77 | 0.67 | 1.25 | 1.48 | 0.85 | 1.79 | 2.40 | 2.37 |
| 3.65 | 0.99 | 0.96 | 0.83 | 0.75 | 1.24 | 1.09 | 0.72 | 1.61 | 2.14 | 2.35 |
| 3.75 | 0.95 | 1.07 | 0.88 | 0.85 | 1.46 | 0.95 | 0.74 | 1.51 | 1.96 | 2.20 |
| 3.85 | 0.93 | 1.05 | 0.95 | 0.93 | 1.59 | 0.78 | 0.63 | 1.29 | 1.69 | 1.90 |
| 3.95 | 0.89 | 1.13 | 1.02 | 1.00 | 1.68 | 0.76 | 0.64 | 1.14 | 1.43 | 1.49 |
| 4.05 | 0.85 | 1.19 | 1.09 | 1.09 | 2.04 | 0.66 | 0.66 | 1.01 | 1.21 | 1.30 |
| 4.15 | 0.83 | 1.22 | 1.17 | 1.18 | 1.77 | 0.63 | 0.58 | 0.92 | 0.98 | 1.04 |
| 4.25 | 0.79 | 1.19 | 1.21 | 1.23 | 2.02 | 0.62 | 0.64 | 0.82 | 0.86 | 0.79 |
| 4.35 | 0.77 | 1.18 | 1.25 | 1.31 | 1.95 | 0.66 | 0.68 | 0.75 | 0.75 | 0.78 |
| 4.45 | 0.79 | 1.10 | 1.27 | 1.34 | 1.87 | 0.65 | 0.68 | 0.70 | 0.72 | 0.73 |
| 4.55 | 0.81 | 1.11 | 1.30 | 1.41 | 1.91 | 0.66 | 0.71 | 0.69 | 0.70 | 0.68 |
| 4.65 | 0.84 | 1.05 | 1.27 | 1.39 | 1.82 | 0.67 | 0.67 | 0.68 | 0.65 | 0.70 |
| 4.75 | 0.86 | 0.98 | 1.22 | 1.35 | 1.98 | 0.72 | 0.76 | 0.72 | 0.70 | 0.73 |
| 4.85 | 0.91 | 1.03 | 1.22 | 1.31 | 1.98 | 0.70 | 0.68 | 0.71 | 0.70 | 0.74 |
| 4.95 | 0.96 | 0.98 | 1.15 | 1.23 | 1.86 | 0.72 | 0.72 | 0.70 | 0.71 | 0.68 |
| 5.05 | 1.01 | 0.95 | 1.12 | 1.20 | 1.91 | 0.74 | 0.85 | 0.73 | 0.73 | 0.74 |
| 5.15 | 1.06 | 0.93 | 1.07 | 1.13 | 1.88 | 0.76 | 0.86 | 0.84 | 0.80 | 0.74 |
| 5.25 | 1.09 | 0.93 | 1.02 | 1.05 | 1.75 | 0.84 | 0.82 | 0.84 | 0.83 | 0.84 |
| 5.35 | 1.12 | 0.88 | 0.98 | 1.00 | 1.64 | 0.84 | 1.02 | 0.92 | 0.93 | 0.93 |
| 5.45 | 1.13 | 0.91 | 0.92 | 0.97 | 1.57 | 0.90 | 0.89 | 1.01 | 0.96 | 0.97 |
| 5.55 | 1.13 | 0.90 | 0.91 | 0.92 | 1.48 | 0.90 | 0.99 | 1.02 | 1.01 | 1.04 |
| 5.65 | 1.13 | 0.91 | 0.87 | 0.89 | 1.27 | 0.91 | 0.97 | 1.08 | 1.09 | 1.17 |
| 5.75 | 1.13 | 0.93 | 0.88 | 0.87 | 1.28 | 0.93 | 0.92 | 1.13 | 1.17 | 1.20 |
| 5.85 | 1.11 | 0.94 | 0.87 | 0.87 | 1.17 | 0.95 | 0.99 | 1.19 | 1.20 | 1.19 |
| 5.95 | 1.10 | 0.93 | 0.87 | 0.86 | 1.16 | 0.95 | 0.97 | 1.23 | 1.23 | 1.25 |

At 2460 K:

| r (Å) | O–O | O–S | O–Mn | O–Sn | S–S | S–Mn | S–Sn | Mn–Mn | Mn–Sn | Sn–Sn |
| --- | --- | --- | --- | --- | --- | --- | --- | --- | --- | --- |
| 1.25 | 0 | 0.01 | 0 | 0 | 0 | 0 | 0 | 0 | 0 | 0 |
| 1.35 | 0 | 2.63 | 0 | 0 | 0 | 0 | 0 | 0 | 0 | 0 |
| 1.45 | 0 | 12.97 | 0 | 0 | 0 | 0 | 0 | 0 | 0 | 0 |
| 1.55 | 0 | 11.02 | 0.03 | 0 | 0 | 0 | 0 | 0 | 0 | 0 |
| 1.65 | 0 | 3.91 | 0.30 | 0.01 | 0 | 0 | 0 | 0 | 0 | 0 |
| 1.75 | 0 | 1.00 | 1.25 | 0.36 | 0 | 0 | 0 | 0 | 0 | 0 |
| 1.85 | 0 | 0.26 | 2.71 | 2.33 | 0 | 0 | 0 | 0 | 0 | 0 |
| 1.95 | 0 | 0.09 | 3.61 | 4.45 | 0 | 0 | 0 | 0 | 0 | 0 |
| 2.05 | 0.02 | 0.04 | 3.48 | 4.50 | 0 | 0 | 0 | 0 | 0 | 0 |
| 2.15 | 0.15 | 0.03 | 2.87 | 3.27 | 0 | 0.01 | 0 | 0 | 0 | 0 |
| 2.25 | 0.53 | 0.02 | 2.12 | 2.03 | 0 | 0.04 | 0.01 | 0.01 | 0 | 0 |
| 2.35 | 1.09 | 0.04 | 1.48 | 1.24 | 0.02 | 0.09 | 0.01 | 0.05 | 0 | 0 |
| 2.45 | 1.47 | 0.05 | 1.14 | 0.87 | 0 | 0.18 | 0.01 | 0.13 | 0.03 | 0 |
| 2.55 | 1.43 | 0.07 | 0.86 | 0.66 | 0.02 | 0.37 | 0.02 | 0.28 | 0.08 | 0.03 |
| 2.65 | 1.38 | 0.12 | 0.72 | 0.54 | 0 | 0.58 | 0.02 | 0.51 | 0.20 | 0.05 |
| 2.75 | 1.37 | 0.17 | 0.65 | 0.50 | 0.03 | 1.05 | 0.14 | 0.77 | 0.39 | 0.12 |
| 2.85 | 1.42 | 0.21 | 0.57 | 0.46 | 0.08 | 1.29 | 0.30 | 1.17 | 0.76 | 0.34 |
| 2.95 | 1.44 | 0.32 | 0.53 | 0.47 | 0.06 | 1.60 | 0.50 | 1.40 | 1.15 | 0.60 |
| 3.05 | 1.43 | 0.40 | 0.56 | 0.48 | 0.20 | 2.02 | 0.57 | 1.65 | 1.58 | 0.99 |
| 3.15 | 1.35 | 0.46 | 0.55 | 0.50 | 0.16 | 2.02 | 0.73 | 1.73 | 1.83 | 1.47 |
| 3.25 | 1.31 | 0.56 | 0.60 | 0.53 | 0.42 | 2.10 | 0.86 | 1.80 | 2.05 | 1.86 |
| 3.35 | 1.22 | 0.68 | 0.65 | 0.58 | 0.38 | 2.06 | 0.94 | 1.84 | 2.17 | 2.07 |
| 3.45 | 1.14 | 0.78 | 0.69 | 0.63 | 0.50 | 1.84 | 1.04 | 1.84 | 2.13 | 2.21 |
| 3.55 | 1.08 | 0.90 | 0.73 | 0.67 | 0.65 | 1.54 | 1.04 | 1.76 | 2.17 | 2.22 |
| 3.65 | 1.03 | 1.00 | 0.81 | 0.73 | 0.68 | 1.20 | 1.00 | 1.58 | 1.96 | 2.21 |
| 3.75 | 0.97 | 1.06 | 0.87 | 0.79 | 0.98 | 1.05 | 0.94 | 1.43 | 1.75 | 1.99 |
| 3.85 | 0.93 | 1.10 | 0.95 | 0.88 | 1.06 | 0.90 | 0.93 | 1.27 | 1.56 | 1.67 |
| 3.95 | 0.89 | 1.21 | 1.00 | 0.94 | 1.20 | 0.83 | 0.86 | 1.15 | 1.28 | 1.51 |
| 4.05 | 0.85 | 1.23 | 1.08 | 1.02 | 1.39 | 0.78 | 0.92 | 1.00 | 1.13 | 1.29 |
| 4.15 | 0.80 | 1.23 | 1.17 | 1.09 | 1.50 | 0.75 | 0.89 | 0.87 | 0.96 | 1.08 |
| 4.25 | 0.81 | 1.24 | 1.21 | 1.14 | 1.56 | 0.74 | 0.93 | 0.79 | 0.85 | 0.91 |
| 4.35 | 0.80 | 1.20 | 1.25 | 1.21 | 1.56 | 0.74 | 0.83 | 0.79 | 0.81 | 0.85 |
| 4.45 | 0.80 | 1.19 | 1.24 | 1.28 | 1.63 | 0.70 | 0.87 | 0.71 | 0.72 | 0.73 |
| 4.55 | 0.84 | 1.16 | 1.27 | 1.30 | 1.58 | 0.78 | 0.90 | 0.69 | 0.71 | 0.73 |
| 4.65 | 0.87 | 1.09 | 1.26 | 1.28 | 1.65 | 0.74 | 0.90 | 0.74 | 0.70 | 0.73 |
| 4.75 | 0.90 | 1.08 | 1.20 | 1.28 | 1.64 | 0.83 | 0.90 | 0.73 | 0.69 | 0.70 |
| 4.85 | 0.93 | 1.02 | 1.18 | 1.27 | 1.65 | 0.75 | 0.95 | 0.73 | 0.72 | 0.71 |
| 4.95 | 0.98 | 1.01 | 1.15 | 1.19 | 1.56 | 0.81 | 1.02 | 0.74 | 0.72 | 0.74 |
| 5.05 | 1.01 | 1.00 | 1.09 | 1.16 | 1.47 | 0.81 | 0.98 | 0.76 | 0.76 | 0.75 |
| 5.15 | 1.05 | 0.96 | 1.06 | 1.12 | 1.59 | 0.84 | 1.00 | 0.80 | 0.77 | 0.76 |
| 5.25 | 1.06 | 0.95 | 1.02 | 1.05 | 1.48 | 0.89 | 1.01 | 0.85 | 0.81 | 0.77 |
| 5.35 | 1.08 | 0.94 | 0.96 | 1.02 | 1.31 | 0.93 | 1.08 | 0.92 | 0.88 | 0.86 |
| 5.45 | 1.10 | 0.95 | 0.94 | 0.98 | 1.22 | 0.93 | 1.09 | 1.00 | 0.89 | 0.86 |
| 5.55 | 1.12 | 0.95 | 0.92 | 0.95 | 1.20 | 0.98 | 1.07 | 1.02 | 0.98 | 0.93 |
| 5.65 | 1.11 | 0.95 | 0.88 | 0.91 | 1.29 | 0.99 | 1.04 | 1.08 | 1.04 | 0.95 |
| 5.75 | 1.10 | 0.94 | 0.87 | 0.88 | 1.06 | 1.01 | 1.06 | 1.10 | 1.08 | 1.06 |
| 5.85 | 1.08 | 0.99 | 0.86 | 0.89 | 1.16 | 1.01 | 1.08 | 1.14 | 1.12 | 1.04 |
| 5.95 | 1.06 | 0.96 | 0.87 | 0.88 | 1.09 | 1.04 | 1.07 | 1.14 | 1.16 | 1.06 |

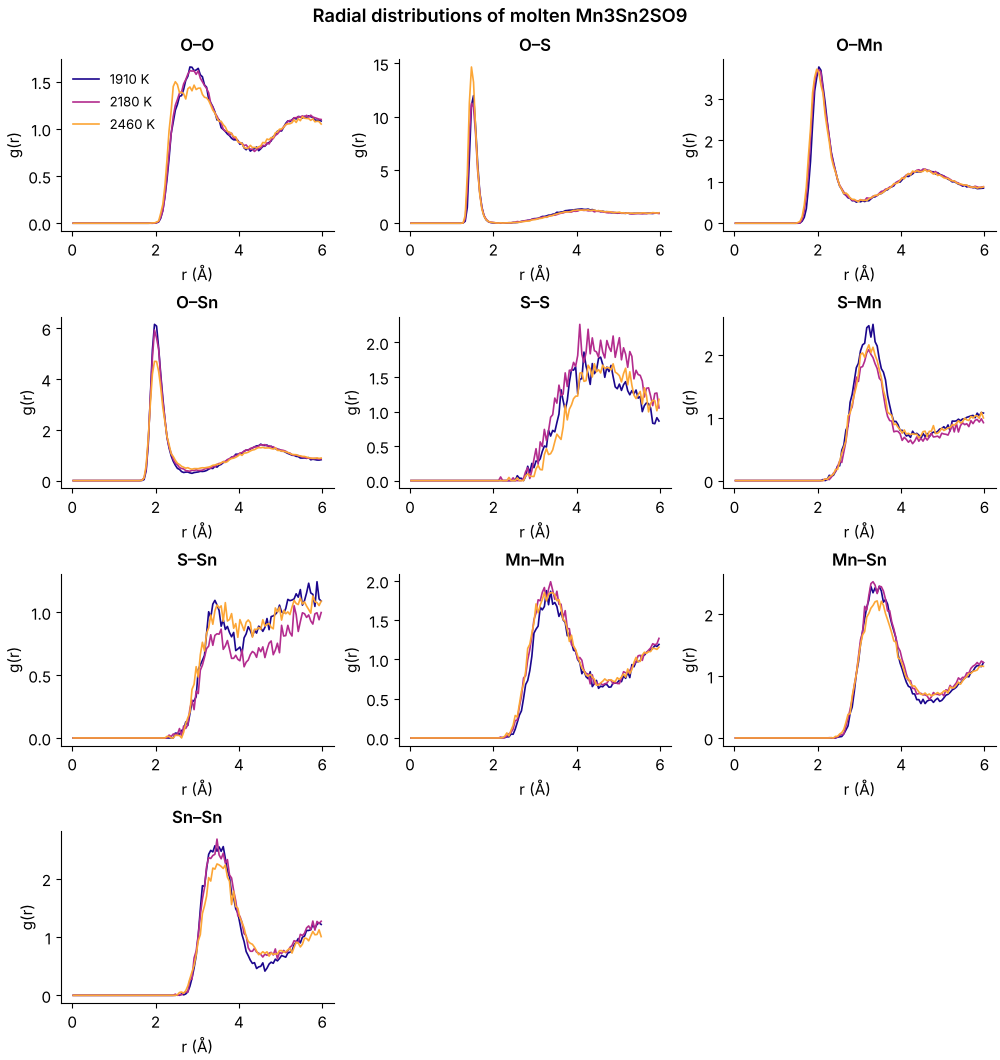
The radial distribution of each pair of elements in molten Mn3Sn2SO9, at 1910, 2180 and 2460 K.

The number of neighbours is the integral of 4πr²ρ g(r) out to the minimum after the first peak, on the finer steps. A peak under 0.8 doesn't count, and a pair is left out unless g(r), smoothed, then falls to under 1 and under 0.6 of the peak within the range gathered.

| T (K) | Pair | Peak (Å) | Height | Minimum (Å) | Of the second round the first | Of the first round the second |
| --- | --- | --- | --- | --- | --- | --- |
| 1910 | O–O | 2.83 | 1.7 | 4.30 | 12.73 | 12.73 |
| 2180 | O–O | 2.83 | 1.6 | 4.40 | 12.95 | 12.95 |
| 2460 | O–O | 2.48 | 1.5 | 4.25 | 11.18 | 11.18 |
| 1910 | O–S | 1.53 | 12.0 | 2.25 | 0.34 | 3.09 |
| 2180 | O–S | 1.48 | 11.3 | 2.25 | 0.33 | 3.01 |
| 2460 | O–S | 1.48 | 14.7 | 2.20 | 0.38 | 3.39 |
| 1910 | O–Mn | 2.02 | 3.8 | 3.05 | 1.77 | 5.31 |
| 2180 | O–Mn | 2.02 | 3.7 | 2.95 | 1.66 | 4.99 |
| 2460 | O–Mn | 1.98 | 3.7 | 3.00 | 1.63 | 4.88 |
| 1910 | O–Sn | 1.98 | 6.2 | 2.90 | 1.15 | 5.18 |
| 2180 | O–Sn | 1.98 | 5.9 | 2.85 | 1.09 | 4.92 |
| 2460 | O–Sn | 1.98 | 4.7 | 2.95 | 1.02 | 4.60 |
| 1910 | S–Mn | 3.33 | 2.5 | 4.50 | 5.31 | 1.77 |
| 2180 | S–Mn | 3.23 | 2.1 | 4.30 | 3.89 | 1.30 |
| 2460 | S–Mn | 3.23 | 2.2 | 4.45 | 4.33 | 1.44 |
| 1910 | Mn–Mn | 3.28 | 1.9 | 4.65 | 5.12 | 5.12 |
| 2180 | Mn–Mn | 3.38 | 2.0 | 4.65 | 5.26 | 5.26 |
| 2460 | Mn–Mn | 3.38 | 1.9 | 4.55 | 4.75 | 4.75 |
| 1910 | Mn–Sn | 3.48 | 2.4 | 4.60 | 3.88 | 5.83 |
| 2180 | Mn–Sn | 3.33 | 2.5 | 4.70 | 4.09 | 6.13 |
| 2460 | Mn–Sn | 3.43 | 2.2 | 4.75 | 3.72 | 5.59 |
| 1910 | Sn–Sn | 3.43 | 2.6 | 4.65 | 3.84 | 3.84 |
| 2180 | Sn–Sn | 3.48 | 2.7 | 4.60 | 3.85 | 3.85 |
| 2460 | Sn–Sn | 3.48 | 2.3 | 4.85 | 3.86 | 3.86 |

The same integral, out to about a covalent bond's length, shows bonds between elements that were given negative nominal charges, which those charges don't allow for. The crystal's are counted for as many atoms. All runs began from one melt, so any beyond the crystal's may have formed while that was made.

| T (K) | Pair | Within (Å) | Bonds in the box |
| --- | --- | --- | --- |
| crystal at rest | O–S | 1.95 | 72.0 |
| 1910 | O–S | 1.95 | 73.8 |
| 2180 | O–S | 1.95 | 71.7 |
| 2460 | O–S | 1.95 | 80.9 |

## Diffusion

The mean squared displacement of O, in Å²:

| Time (ps) | 1910 K | 2180 K | 2460 K |
| --- | --- | --- | --- |
| 0.1 | 0.57 | 0.71 | 0.86 |
| 0.2 | 0.95 | 1.30 | 1.63 |
| 0.3 | 1.24 | 1.78 | 2.27 |
| 0.4 | 1.47 | 2.19 | 2.84 |
| 0.7 | 2.06 | 3.27 | 4.36 |
| 1.2 | 2.90 | 4.81 | 6.54 |
| 1.9 | 3.97 | 6.79 | 9.37 |
| 3.1 | 5.60 | 9.89 | 13.90 |
| 5.0 | 8.02 | 14.40 | 20.89 |
| 7.5 | 10.94 | 20.20 | 29.93 |
| 10.0 | 13.74 | 26.18 | 39.14 |
| 12.5 | 16.50 | 31.60 | 48.51 |
| 15.0 | 19.20 | 37.59 | 57.37 |
| 17.5 | 22.21 | 43.47 | 66.22 |
| 20.0 | 24.82 | 50.08 | 76.15 |

The mean squared displacement of S, in Å²:

| Time (ps) | 1910 K | 2180 K | 2460 K |
| --- | --- | --- | --- |
| 0.1 | 0.38 | 0.51 | 0.52 |
| 0.2 | 0.73 | 1.14 | 1.17 |
| 0.3 | 0.96 | 1.64 | 1.70 |
| 0.4 | 1.12 | 2.06 | 2.16 |
| 0.7 | 1.54 | 3.10 | 3.31 |
| 1.2 | 2.18 | 4.54 | 4.97 |
| 1.9 | 2.98 | 6.57 | 7.31 |
| 3.1 | 4.21 | 9.76 | 11.07 |
| 5.0 | 6.18 | 14.18 | 16.66 |
| 7.5 | 8.58 | 20.12 | 23.51 |
| 10.0 | 11.31 | 26.45 | 30.32 |
| 12.5 | 13.76 | 31.54 | 37.69 |
| 15.0 | 16.03 | 37.30 | 42.76 |
| 17.5 | 18.63 | 42.17 | 48.49 |
| 20.0 | 20.55 | 49.23 | 55.07 |

The mean squared displacement of Mn, in Å²:

| Time (ps) | 1910 K | 2180 K | 2460 K |
| --- | --- | --- | --- |
| 0.1 | 0.44 | 0.50 | 0.57 |
| 0.2 | 0.84 | 0.99 | 1.20 |
| 0.3 | 1.12 | 1.38 | 1.75 |
| 0.4 | 1.35 | 1.72 | 2.25 |
| 0.7 | 1.93 | 2.62 | 3.67 |
| 1.2 | 2.78 | 4.04 | 5.92 |
| 1.9 | 3.95 | 5.95 | 9.00 |
| 3.1 | 5.90 | 9.16 | 14.29 |
| 5.0 | 8.95 | 14.23 | 22.76 |
| 7.5 | 13.10 | 20.68 | 34.36 |
| 10.0 | 17.08 | 27.26 | 46.23 |
| 12.5 | 21.20 | 33.93 | 58.13 |
| 15.0 | 24.57 | 40.16 | 70.21 |
| 17.5 | 29.20 | 47.06 | 82.13 |
| 20.0 | 32.99 | 54.29 | 92.79 |

The mean squared displacement of Sn, in Å²:

| Time (ps) | 1910 K | 2180 K | 2460 K |
| --- | --- | --- | --- |
| 0.1 | 0.21 | 0.26 | 0.32 |
| 0.2 | 0.44 | 0.57 | 0.78 |
| 0.3 | 0.60 | 0.82 | 1.20 |
| 0.4 | 0.72 | 1.05 | 1.59 |
| 0.7 | 1.03 | 1.65 | 2.65 |
| 1.2 | 1.49 | 2.52 | 4.29 |
| 1.9 | 2.12 | 3.70 | 6.56 |
| 3.1 | 3.20 | 5.63 | 10.17 |
| 5.0 | 4.84 | 8.63 | 15.85 |
| 7.5 | 6.86 | 12.36 | 23.24 |
| 10.0 | 8.82 | 16.10 | 30.58 |
| 12.5 | 10.80 | 19.59 | 37.95 |
| 15.0 | 12.64 | 23.64 | 44.82 |
| 17.5 | 14.85 | 26.65 | 51.66 |
| 20.0 | 16.97 | 29.06 | 57.06 |

D is a sixth of the slope between a tenth and four tenths of the run, with an error from resampling the atoms. The table has it in 10⁻⁵ cm²/s, which is a tenth of an Å²/ps.

| Element | 1910 K | 2180 K | 2460 K |
| --- | --- | --- | --- |
| O | 1.87 ± 0.08 | 3.93 ± 0.21 | 6.11 ± 0.27 |
| S | 1.62 ± 0.13 | 3.81 ± 0.64 | 4.23 ± 0.35 |
| Mn | 2.66 ± 0.22 | 4.42 ± 0.31 | 7.85 ± 0.48 |
| Sn | 1.34 ± 0.15 | 2.32 ± 0.20 | 4.64 ± 0.41 |

## Viscosity

The viscosity is V/kT times the integral of a shear stress's correlation with itself. Five independent shear stresses were followed, each in two halves of the run, and the error is the standard error of those ten. The table has the integral in mPa s against its upper limit.

| Limit (ps) | 1910 K | 2180 K | 2460 K |
| --- | --- | --- | --- |
| 0.2 | 2.93 ± 0.08 | 2.52 ± 0.23 | 1.69 ± 0.08 |
| 0.4 | 3.76 ± 0.13 | 3.22 ± 0.37 | 1.95 ± 0.13 |
| 0.6 | 4.41 ± 0.18 | 3.66 ± 0.50 | 2.18 ± 0.19 |
| 0.8 | 4.93 ± 0.33 | 3.90 ± 0.60 | 2.21 ± 0.24 |
| 1.0 | 5.45 ± 0.42 | 4.01 ± 0.69 | 2.10 ± 0.25 |
| 1.2 | 6.05 ± 0.52 | 4.09 ± 0.82 | 2.09 ± 0.24 |
| 1.4 | 6.48 ± 0.60 | 4.08 ± 0.86 | 2.14 ± 0.26 |
| 1.6 | 6.86 ± 0.72 | 4.04 ± 0.88 | 2.09 ± 0.30 |
| 1.8 | 7.13 ± 0.83 | 4.07 ± 0.92 | 2.03 ± 0.34 |
| 2.0 | 7.26 ± 0.94 | 4.29 ± 0.99 | 1.97 ± 0.38 |
| 2.2 | 7.43 ± 1.03 | 4.32 ± 1.00 | 1.76 ± 0.41 |
| 2.4 | 7.63 ± 1.09 | 4.29 ± 1.00 | 1.68 ± 0.41 |
| 2.6 | 7.83 ± 1.16 | 4.29 ± 1.07 | 1.71 ± 0.45 |
| 2.8 | 8.16 ± 1.26 | 4.33 ± 1.14 | 1.73 ± 0.46 |
| 3.0 | 8.39 ± 1.38 | 4.54 ± 1.20 | 1.81 ± 0.45 |
| 3.2 | 8.51 ± 1.50 | 4.86 ± 1.34 | 1.83 ± 0.45 |
| 3.4 | 8.66 ± 1.61 | 4.95 ± 1.41 | 1.75 ± 0.47 |
| 3.6 | 8.79 ± 1.67 | 5.15 ± 1.48 | 1.90 ± 0.48 |
| 3.8 | 8.84 ± 1.78 | 5.19 ± 1.54 | 1.90 ± 0.48 |
| 4.0 | 8.99 ± 1.88 | 5.32 ± 1.51 | 1.83 ± 0.49 |

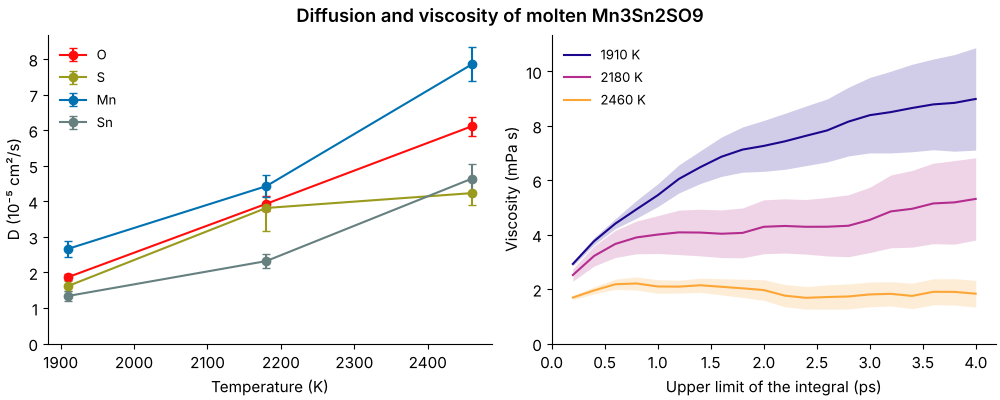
Each element's diffusion coefficient in molten Mn3Sn2SO9 against temperature (left), and the Green–Kubo integral of its shear stress with its standard error (right). Its noise grows with the limit, so a viscosity is read from the first stretch that rises by under 15%, if there is one, and leaves out any later drift.

Noise grows with the limit, so the value taken is the mean over the first stretch, from 0.6, 1, 1.4 or 2 ps to twice that, in which the integral rises by under 15%. Half that stretch's change is added to its error in quadrature. Failing such a stretch the last is used, and gives only a lower limit if the rise is larger than the error. At 1910 K it is 8.23 ± 1.64 mPa s, from 2 to 4 ps. At 2180 K it is 3.91 ± 0.69 mPa s, from 0.6 to 1.2 ps. At 2460 K it is 2.14 ± 0.23 mPa s, from 0.6 to 1.2 ps.

In the runs of the melt the potential warned, for 100% of the configurations, that its answers are less reliable.
